# Photoelasticity: K2Rb2AgHgAs6S18, polymorph F1

The nominal charges in K2Rb2AgHgAs6S18 are K +1, Rb +1, Ag +1, Hg +1, As +5 and S -2.

## Ordering F1-1 (P1)

It stands for 80% of the polymorph at 300 K. Its modes are its own, so what follows isn't averaged with other orderings.

The modes are from r²SCAN+rVV10, and the response to a field from r²SCAN, in our DFT code.

A strain changes the refractive indices. The photoelastic tensor p is the slope of the inverse of ε∞ against the strain.

The relaxed cell was strained in each of the six ways, in both senses, with the atoms held at their fractional places. The stress in GPa, positive in tension, and the forces in eV/Å are from r²SCAN+rVV10 on a mesh of 5×3×2 k-points. ε∞ is from r²SCAN on a mesh of 4×2×2. That was only the starting mesh: at a gap of 1.76 eV our DFT code was left to choose the final one, which needn't settle ε∞ itself, and a finer start needn't end on a finer mesh. Shears are engineering strains, and tensors are listed as xx, yy, zz, yz, xz and xy. Our DFT code returned:

```
strain xx +1%
stress 0.7396 0.2813 0.2177 0.0141 -0.0186 0.0065
ε∞ 4.944921 5.263995 4.816366 0.058851 0.067218 -0.108467
S1 0.08439 -0.01643 -0.01448
S2 0.00335 -0.00988 -0.01813
S3 0.10612 -0.06269 0.01952
S4 -0.11394 -0.04250 0.00324
S5 -0.05225 -0.01773 0.00256
S6 -0.13902 0.03087 0.00923
S7 0.10024 -0.05236 -0.03772
S8 0.11618 0.04371 0.02921
S9 -0.07539 0.06004 -0.02010
S10 -0.10560 -0.04199 -0.02806
S11 0.09636 0.04420 -0.02375
S12 -0.09767 0.06244 0.03813
S13 0.01002 0.00763 0.00414
S14 0.00270 -0.00305 -0.03316
S15 0.09593 -0.06620 0.02829
S16 -0.10134 -0.05129 0.01697
S17 0.00226 0.01774 0.02489
S18 -0.01312 0.01028 -0.05897
S19 0.07904 -0.06546 -0.03594
S20 0.14001 0.05320 0.02924
S21 -0.08609 0.04334 -0.02037
S22 -0.08253 -0.05430 -0.01689
S23 0.10826 0.04193 -0.01755
S24 -0.10674 0.03269 0.04363
S25 -0.01492 -0.00614 0.03055
S26 0.02346 0.00143 -0.03239
S27 0.07808 -0.04303 0.00368
S28 -0.12622 -0.04889 0.02970
S29 -0.00513 -0.00850 0.03145
S30 0.00058 -0.01871 -0.03141
S31 0.08821 -0.04468 -0.02694
S32 0.04723 0.04165 0.03607
S33 -0.08328 0.04746 -0.01736
S34 -0.12114 -0.03530 -0.02796
S35 0.11136 0.04352 -0.02456
S36 -0.08285 0.05042 0.03026
K1 0.01589 0.00655 0.00565
K2 0.00345 -0.00230 -0.01262
K3 0.02933 -0.00909 0.00598
K4 -0.01379 -0.00418 0.00640
As1 -0.04280 -0.09174 0.06250
As2 0.03021 0.06529 0.08180
As3 -0.04434 -0.06869 -0.06553
As4 -0.00806 0.09141 -0.06124
As5 -0.02751 -0.07136 0.06568
As6 0.01549 0.09456 0.08803
As7 -0.04562 -0.10016 -0.05300
As8 0.03789 0.10229 -0.05904
As9 -0.03762 -0.09243 0.06337
As10 0.02277 0.08010 0.06440
As11 0.01792 -0.04374 -0.08080
As12 0.04519 0.09830 -0.04386
Rb1 0.00690 -0.00381 -0.00572
Rb2 0.00613 0.00341 0.00420
Rb3 -0.00041 -0.00106 -0.00701
Rb4 0.00682 0.00303 0.00604
Ag1 0.06132 -0.01319 -0.00059
Ag2 0.03650 0.00112 0.00433
Hg1 0.01334 0.01098 -0.00139
Hg2 -0.01558 0.00128 0.00737

strain xx -1%
stress -0.8016 -0.3028 -0.2203 -0.0147 0.0230 -0.0121
ε∞ 4.954611 5.294466 4.872907 0.057472 0.069647 -0.110355
S1 -0.08669 0.02171 0.02149
S2 -0.00168 0.01002 0.01918
S3 -0.11033 0.07168 -0.01770
S4 0.12858 0.04927 -0.00247
S5 0.05721 0.02021 0.00085
S6 0.15214 -0.03163 -0.01806
S7 -0.10515 0.05845 0.03539
S8 -0.12898 -0.05103 -0.02625
S9 0.07636 -0.06419 0.01585
S10 0.11755 0.05103 0.02610
S11 -0.10659 -0.05167 0.02211
S12 0.10087 -0.06902 -0.03546
S13 -0.00897 -0.00785 -0.00492
S14 -0.00412 0.00000 0.03116
S15 -0.09884 0.06864 -0.02440
S16 0.10996 0.05732 -0.01450
S17 -0.00118 -0.01828 -0.02231
S18 0.01905 -0.01243 0.06509
S19 -0.08511 0.07008 0.03418
S20 -0.15074 -0.06005 -0.02955
S21 0.09034 -0.05111 0.01749
S22 0.09208 0.05989 0.02049
S23 -0.11890 -0.04844 0.01566
S24 0.11623 -0.04019 -0.04771
S25 0.01670 0.00624 -0.02864
S26 -0.02665 -0.00140 0.03084
S27 -0.08397 0.04895 -0.00241
S28 0.13699 0.05439 -0.02920
S29 0.01097 0.01067 -0.03245
S30 -0.00235 0.01805 0.03021
S31 -0.08670 0.04219 0.02293
S32 -0.05246 -0.04383 -0.03573
S33 0.08583 -0.05078 0.01405
S34 0.13125 0.04160 0.03010
S35 -0.12224 -0.04813 0.02137
S36 0.08590 -0.05490 -0.03035
K1 -0.01801 -0.00751 -0.00371
K2 -0.00248 0.00083 0.01226
K3 -0.03186 0.00961 -0.00568
K4 0.01687 0.00569 -0.00396
As1 0.05057 0.09952 -0.06184
As2 -0.03454 -0.07930 -0.08663
As3 0.05204 0.07816 0.06810
As4 0.00650 -0.10361 0.06376
As5 0.03048 0.08274 -0.06869
As6 -0.02317 -0.09926 -0.09334
As7 0.05092 0.11178 0.05253
As8 -0.04463 -0.10868 0.05910
As9 0.04259 0.10134 -0.06251
As10 -0.02495 -0.08838 -0.06951
As11 -0.02179 0.04876 0.08642
As12 -0.05302 -0.10899 0.04421
Rb1 -0.00777 0.00518 0.00603
Rb2 -0.00900 -0.00487 -0.00328
Rb3 0.00197 0.00245 0.00799
Rb4 -0.00890 -0.00346 -0.00494
Ag1 -0.06893 0.01481 0.00196
Ag2 -0.04354 -0.00242 -0.00556
Hg1 -0.01982 -0.01052 0.00402
Hg2 0.01415 0.00064 -0.00923

strain yy +1%
stress 0.2808 0.6738 0.3766 -0.0533 0.0038 -0.0467
ε∞ 4.919605 5.270469 4.820821 0.056308 0.068153 -0.110800
S1 0.01165 0.01410 0.02916
S2 0.00724 -0.07961 -0.02396
S3 0.05483 -0.04115 0.05602
S4 -0.04701 -0.01102 0.04953
S5 -0.01244 -0.05298 0.04328
S6 -0.01096 0.04945 -0.07550
S7 0.04351 0.00269 -0.09118
S8 0.03458 -0.02080 0.07939
S9 -0.04643 0.05652 -0.04768
S10 -0.03855 -0.00151 -0.08019
S11 0.02766 0.02740 -0.05850
S12 -0.05696 0.01806 0.08808
S13 0.01925 0.12110 0.00456
S14 -0.00335 -0.01669 -0.05975
S15 0.05966 -0.05104 0.05985
S16 -0.03387 -0.03860 0.05722
S17 -0.03290 0.12122 0.05651
S18 0.00371 0.01113 0.00506
S19 0.04604 -0.01609 -0.08921
S20 0.03721 -0.02455 0.09178
S21 -0.04212 0.03235 -0.05260
S22 -0.01433 -0.05186 0.00273
S23 0.03578 0.00225 -0.06846
S24 -0.00301 -0.10691 0.05121
S25 0.00261 0.00117 0.01300
S26 -0.00411 -0.02316 -0.02092
S27 0.05412 -0.04364 0.04333
S28 -0.03314 -0.02395 0.05597
S29 0.06960 -0.07705 0.08430
S30 -0.00726 0.01169 -0.08549
S31 0.05945 -0.06417 -0.04880
S32 0.01571 0.03013 0.06684
S33 -0.05947 0.04118 -0.05914
S34 -0.02558 0.00247 -0.08236
S35 0.03650 0.03502 -0.04378
S36 -0.05965 0.01247 0.08357
K1 -0.00471 -0.01010 0.02168
K2 -0.00952 -0.00103 -0.00344
K3 -0.01799 0.00046 0.00545
K4 -0.00224 0.00017 0.00108
As1 0.00477 -0.10405 0.04170
As2 -0.00477 0.07405 0.06916
As3 0.00299 -0.08461 -0.06012
As4 -0.00271 0.11647 -0.03091
As5 0.00066 -0.09191 0.04760
As6 -0.01860 0.12716 0.01866
As7 0.00854 -0.08960 -0.03746
As8 -0.01638 0.10055 -0.03414
As9 0.01072 -0.12042 0.02156
As10 0.00482 0.06258 0.07811
As11 -0.01810 0.02713 -0.09139
As12 -0.00737 0.12558 -0.01268
Rb1 -0.00035 -0.00395 -0.00208
Rb2 -0.00980 -0.00717 -0.00624
Rb3 0.00903 0.01329 -0.01387
Rb4 0.00129 0.00311 -0.01055
Ag1 0.00371 0.00647 -0.00132
Ag2 -0.02602 -0.01898 -0.02605
Hg1 -0.00562 0.01832 0.02197
Hg2 0.00967 0.01085 -0.03064

strain yy -1%
stress -0.3033 -0.7171 -0.3894 0.0591 -0.0019 0.0525
ε∞ 4.979626 5.288126 4.868552 0.059767 0.068658 -0.108420
S1 -0.01178 -0.01026 -0.02564
S2 -0.00688 0.08588 0.02221
S3 -0.05697 0.04898 -0.05524
S4 0.05407 0.01401 -0.05026
S5 0.01138 0.05418 -0.04326
S6 0.00892 -0.04745 0.07443
S7 -0.04599 0.00113 0.09116
S8 -0.03882 0.01825 -0.07865
S9 0.04738 -0.06089 0.04417
S10 0.04434 0.00829 0.07943
S11 -0.03147 -0.03328 0.05627
S12 0.05964 -0.02301 -0.08649
S13 -0.02017 -0.12828 -0.00180
S14 0.00266 0.01325 0.05862
S15 -0.06268 0.05312 -0.05700
S16 0.03689 0.04254 -0.05488
S17 0.03892 -0.13857 -0.05682
S18 -0.00570 -0.01264 -0.00135
S19 -0.05053 0.01987 0.08924
S20 -0.03725 0.02353 -0.09469
S21 0.04454 -0.03925 0.05052
S22 0.01585 0.05270 -0.00137
S23 -0.03837 -0.00521 0.06739
S24 0.00143 0.11828 -0.05638
S25 -0.00249 -0.00302 -0.01166
S26 0.00438 0.02587 0.01917
S27 -0.05916 0.04976 -0.04285
S28 0.03526 0.02601 -0.05479
S29 -0.07370 0.08073 -0.09200
S30 0.00618 -0.00671 0.08824
S31 -0.06209 0.06591 0.04467
S32 -0.01994 -0.03223 -0.06719
S33 0.06181 -0.04521 0.05704
S34 0.02833 -0.00020 0.08503
S35 -0.03964 -0.03660 0.04020
S36 0.06263 -0.01659 -0.08537
K1 0.00542 0.01162 -0.02152
K2 0.01208 0.00024 0.00360
K3 0.02116 -0.00028 -0.00568
K4 0.00276 0.00327 0.00063
As1 -0.00493 0.10857 -0.04025
As2 0.00541 -0.08348 -0.07427
As3 -0.00345 0.09009 0.06335
As4 0.00410 -0.12520 0.03237
As5 -0.00224 0.10052 -0.04983
As6 0.02120 -0.13130 -0.02030
As7 -0.01284 0.09536 0.03620
As8 0.01851 -0.10285 0.03254
As9 -0.01420 0.12684 -0.02004
As10 -0.00173 -0.06616 -0.08276
As11 0.01970 -0.03069 0.09636
As12 0.00758 -0.13308 0.01399
Rb1 0.00023 0.00423 0.00241
Rb2 0.00901 0.00803 0.00748
Rb3 -0.00869 -0.01513 0.01611
Rb4 -0.00205 -0.00567 0.01365
Ag1 -0.00150 -0.00727 0.00268
Ag2 0.02984 0.01981 0.03152
Hg1 0.00591 -0.02306 -0.02720
Hg2 -0.01227 -0.00738 0.03885

strain zz +1%
stress 0.2130 0.3686 1.2207 0.0191 0.0115 0.0299
ε∞ 4.921863 5.240622 4.842136 0.056514 0.068684 -0.107975
S1 0.06746 0.04768 0.18285
S2 0.00106 -0.10601 -0.25064
S3 0.03960 0.06674 0.18708
S4 -0.00028 0.07009 0.18489
S5 -0.01529 -0.10451 0.20321
S6 -0.00874 0.09691 -0.16208
S7 0.04800 0.05974 -0.15948
S8 -0.01092 -0.06007 0.12502
S9 -0.04828 -0.06178 -0.22268
S10 -0.01699 0.07801 -0.20525
S11 0.00927 -0.06998 -0.21128
S12 -0.02787 -0.08814 0.18596
S13 0.01623 0.10622 0.19036
S14 -0.01051 -0.09811 -0.27815
S15 0.05154 0.07150 0.20109
S16 -0.00522 0.06585 0.22024
S17 -0.01422 -0.05247 0.22227
S18 0.04098 0.02984 -0.18142
S19 0.02131 0.08225 -0.16527
S20 0.01831 -0.08498 0.14058
S21 -0.04347 -0.04981 -0.21429
S22 0.02765 -0.03663 -0.03755
S23 -0.00772 -0.06927 -0.17898
S24 -0.05524 -0.02112 0.05962
S25 -0.00482 0.01642 0.31981
S26 -0.01851 -0.04795 -0.31093
S27 0.03612 0.06011 0.19691
S28 -0.00243 0.07751 0.20568
S29 0.02706 -0.05149 0.11220
S30 -0.01607 0.06890 -0.17533
S31 0.04259 0.05710 -0.16310
S32 -0.01765 -0.06529 0.21978
S33 -0.04332 -0.06238 -0.18068
S34 -0.00047 0.07210 -0.18405
S35 0.01685 -0.06176 -0.22865
S36 -0.04268 -0.07163 0.18070
K1 -0.00643 -0.01222 -0.02880
K2 0.00405 -0.00167 -0.00424
K3 -0.00042 0.00032 0.00122
K4 0.01646 0.00835 0.02318
As1 0.00524 0.02633 0.23919
As2 -0.00767 -0.04122 0.20309
As3 -0.01530 0.04183 -0.20795
As4 -0.01946 0.00030 -0.18743
As5 0.00251 0.02983 0.24122
As6 -0.03661 0.03036 0.19186
As7 -0.00684 0.03385 -0.19026
As8 -0.00617 -0.02152 -0.21781
As9 0.00038 -0.02361 0.27377
As10 0.00315 -0.02831 0.19051
As11 0.00023 0.02807 -0.17094
As12 0.01139 0.04417 -0.24784
Rb1 0.00517 0.00476 0.01583
Rb2 -0.00656 0.00623 -0.00767
Rb3 -0.00487 -0.00132 0.01191
Rb4 -0.00871 -0.01000 -0.00816
Ag1 -0.00231 0.01623 0.03018
Ag2 0.02054 0.00384 -0.00595
Hg1 0.00251 -0.00544 0.01145
Hg2 -0.00358 0.00726 0.01521

strain zz -1%
stress -0.2252 -0.3980 -1.3213 -0.0204 -0.0110 -0.0340
ε∞ 4.976937 5.318513 4.849044 0.059924 0.068197 -0.111213
S1 -0.07377 -0.04982 -0.19882
S2 0.00056 0.11702 0.27658
S3 -0.04205 -0.07135 -0.20374
S4 0.00374 -0.07752 -0.20536
S5 0.01356 0.11481 -0.22232
S6 0.00539 -0.10385 0.17001
S7 -0.04994 -0.06508 0.16546
S8 0.01058 0.06410 -0.12884
S9 0.04793 0.07154 0.24051
S10 0.01999 -0.08269 0.21782
S11 -0.00929 0.07656 0.22796
S12 0.02812 0.09568 -0.19587
S13 -0.01762 -0.11710 -0.20964
S14 0.01085 0.10591 0.30227
S15 -0.05401 -0.08321 -0.21519
S16 0.00429 -0.07346 -0.23778
S17 0.01538 0.05933 -0.23886
S18 -0.05116 -0.03339 0.20297
S19 -0.02263 -0.09098 0.17419
S20 -0.01737 0.09276 -0.14893
S21 0.04608 0.05413 0.23269
S22 -0.03184 0.03792 0.04210
S23 0.00997 0.07682 0.19353
S24 0.05893 0.01780 -0.05917
S25 0.00641 -0.01536 -0.35233
S26 0.02034 0.05157 0.34270
S27 -0.04062 -0.06623 -0.21816
S28 0.00003 -0.08708 -0.22183
S29 -0.02696 0.05781 -0.11846
S30 0.01467 -0.07742 0.18601
S31 -0.04492 -0.06823 0.17338
S32 0.02142 0.07523 -0.23309
S33 0.04552 0.07160 0.19545
S34 -0.00030 -0.07893 0.19714
S35 -0.01646 0.07143 0.24841
S36 0.04393 0.07919 -0.19289
K1 0.00732 0.01261 0.03410
K2 -0.00321 0.00053 0.00343
K3 0.00195 0.00035 -0.00029
K4 -0.01773 -0.00668 -0.02256
As1 -0.00443 -0.03494 -0.26217
As2 0.00851 0.04318 -0.22213
As3 0.01870 -0.04900 0.22714
As4 0.02470 -0.00028 0.20842
As5 -0.00428 -0.03454 -0.26805
As6 0.04425 -0.02781 -0.21056
As7 0.00554 -0.03825 0.20658
As8 0.00722 0.03113 0.23623
As9 -0.00252 0.02274 -0.30444
As10 -0.00097 0.03480 -0.20450
As11 -0.00165 -0.03322 0.17494
As12 -0.01471 -0.04942 0.28054
Rb1 -0.00603 -0.00480 -0.01740
Rb2 0.00512 -0.00683 0.00843
Rb3 0.00675 0.00205 -0.01224
Rb4 0.00877 0.00906 0.01055
Ag1 0.00583 -0.01760 -0.02971
Ag2 -0.02265 -0.00374 0.00716
Hg1 -0.00057 0.00632 -0.01070
Hg2 0.00533 -0.00520 -0.02075

strain yz +2%
stress 0.0209 -0.1291 0.0084 0.8281 0.0574 -0.0015
ε∞ 4.948054 5.268607 4.842500 0.082188 0.066616 -0.112665
S1 0.04080 0.08384 0.10384
S2 -0.01935 -0.07151 -0.20260
S3 0.01399 0.12807 0.11471
S4 0.01225 0.09376 0.14041
S5 -0.00683 0.12758 -0.19557
S6 -0.01069 -0.19936 0.22316
S7 -0.00027 -0.20266 0.12064
S8 0.02112 0.18644 -0.12455
S9 0.00823 -0.10593 -0.11046
S10 -0.00740 -0.19861 0.16201
S11 -0.03968 -0.13277 -0.12417
S12 -0.01963 0.20396 -0.16555
S13 -0.00123 0.03406 0.23735
S14 -0.01747 -0.14356 -0.18021
S15 0.00225 0.13092 0.12779
S16 0.04133 0.13393 0.12875
S17 -0.02365 0.19801 -0.10550
S18 -0.05238 -0.01387 0.05880
S19 0.02436 -0.18922 0.16784
S20 0.00586 0.19709 -0.18527
S21 -0.01000 -0.12501 -0.10317
S22 0.00748 -0.00907 -0.03875
S23 -0.03321 -0.13458 -0.14418
S24 -0.04391 0.17129 -0.04356
S25 -0.00024 0.05026 0.04061
S26 -0.00722 -0.06441 -0.09867
S27 0.00753 0.08487 0.12331
S28 0.05267 0.12566 0.13102
S29 0.00414 0.19579 -0.14370
S30 -0.01016 -0.20643 0.14874
S31 -0.06064 -0.10164 0.11475
S32 0.08542 0.14911 -0.12113
S33 -0.02391 -0.11408 -0.13496
S34 -0.06818 -0.19863 0.14626
S35 -0.02661 -0.09063 -0.12097
S36 0.03552 0.20925 -0.14657
K1 -0.00343 0.03412 -0.02024
K2 -0.00073 -0.01513 -0.00093
K3 0.00503 0.01078 0.00308
K4 0.00406 -0.00054 0.01765
As1 -0.01156 0.10356 0.01745
As2 0.00661 0.14580 -0.07542
As3 0.02825 -0.11367 0.05212
As4 -0.02377 -0.09777 0.04149
As5 0.00472 0.11875 0.01692
As6 0.01895 0.05142 0.05288
As7 0.04119 -0.11652 0.02291
As8 -0.00165 -0.11625 0.00796
As9 0.00448 0.04398 -0.02991
As10 -0.00250 0.16735 -0.02025
As11 0.02923 -0.20609 0.06007
As12 0.00272 -0.03049 0.08113
Rb1 0.00487 0.00417 0.00762
Rb2 0.00261 -0.02069 0.00929
Rb3 0.00820 -0.02436 -0.00486
Rb4 -0.00636 -0.01735 -0.01964
Ag1 -0.02252 0.00932 0.01672
Ag2 -0.02242 -0.05579 -0.00047
Hg1 0.01826 0.10085 -0.04035
Hg2 0.03545 -0.17735 0.00426

strain yz -2%
stress -0.0366 0.0957 -0.0701 -0.8155 -0.0561 0.0016
ε∞ 4.954405 5.295613 4.851776 0.033202 0.070321 -0.107094
S1 -0.04148 -0.08392 -0.10850
S2 0.01911 0.08077 0.21594
S3 -0.01631 -0.13031 -0.12592
S4 -0.00674 -0.09898 -0.15189
S5 0.00617 -0.11661 0.18072
S6 0.00778 0.19177 -0.20575
S7 -0.00738 0.19216 -0.10579
S8 -0.02103 -0.17163 0.11184
S9 -0.00851 0.10851 0.11577
S10 0.01208 0.19129 -0.14569
S11 0.03785 0.13595 0.13535
S12 0.02193 -0.19529 0.15143
S13 -0.00078 -0.05129 -0.24500
S14 0.01723 0.14561 0.19211
S15 -0.00563 -0.13912 -0.13617
S16 -0.04069 -0.13905 -0.13750
S17 0.02485 -0.19578 0.09638
S18 0.05153 0.01360 -0.05169
S19 -0.02802 0.17644 -0.15226
S20 -0.00648 -0.18185 0.16591
S21 0.01344 0.12455 0.11188
S22 -0.01104 0.01020 0.03619
S23 0.03481 0.14278 0.15649
S24 0.04856 -0.16708 0.03957
S25 0.00097 -0.04852 -0.03813
S26 0.00658 0.06282 0.09915
S27 -0.01246 -0.08614 -0.13210
S28 -0.05280 -0.13203 -0.14249
S29 -0.00842 -0.17453 0.12910
S30 0.00866 0.19263 -0.13169
S31 0.05905 0.09215 -0.11009
S32 -0.08544 -0.14436 0.10658
S33 0.02660 0.12144 0.14455
S34 0.06734 0.19002 -0.12558
S35 0.02488 0.09479 0.12652
S36 -0.03008 -0.19812 0.12656
K1 0.00350 -0.03252 0.01827
K2 0.00254 0.01258 -0.00115
K3 -0.00222 -0.01218 -0.00062
K4 -0.00328 -0.00101 -0.01470
As1 0.01220 -0.10328 -0.02064
As2 -0.00525 -0.14872 0.05986
As3 -0.02570 0.11478 -0.04168
As4 0.02490 0.09207 -0.04127
As5 -0.00599 -0.11389 -0.02247
As6 -0.01926 -0.05014 -0.05285
As7 -0.04503 0.11789 -0.02024
As8 0.00216 0.11902 -0.00417
As9 -0.00500 -0.04418 0.03628
As10 0.00472 -0.16394 0.00560
As11 -0.02739 0.19101 -0.04259
As12 -0.00456 0.02866 -0.08559
Rb1 -0.00470 -0.00254 -0.00731
Rb2 -0.00254 0.01721 -0.00603
Rb3 -0.00727 0.02623 0.00640
Rb4 0.00477 0.02116 0.02070
Ag1 0.02455 -0.00975 -0.01469
Ag2 0.02222 0.05214 0.00489
Hg1 -0.01422 -0.09645 0.03425
Hg2 -0.03525 0.17294 -0.00602

strain xz +2%
stress -0.0473 -0.0015 0.0137 0.0571 0.4890 0.0322
ε∞ 4.947911 5.280783 4.844813 0.056507 0.091984 -0.111642
S1 -0.03976 0.05074 0.14142
S2 -0.05016 -0.02183 0.00724
S3 0.06497 0.03387 0.10332
S4 0.03332 0.00093 -0.03427
S5 0.01327 -0.02251 -0.01935
S6 -0.00351 -0.01216 -0.00814
S7 -0.10117 0.00564 0.10189
S8 0.09298 -0.00906 0.00724
S9 -0.07067 0.00405 -0.09651
S10 -0.08995 0.00663 -0.05150
S11 -0.09062 -0.03774 0.02470
S12 0.08081 -0.00101 -0.07591
S13 0.03918 -0.01112 0.05251
S14 -0.06458 -0.01939 -0.02649
S15 0.08329 0.02004 0.12310
S16 0.07388 0.02645 -0.02317
S17 0.06247 -0.01767 -0.02576
S18 -0.08892 -0.04045 0.13967
S19 -0.09142 0.01426 0.06582
S20 0.08267 -0.00083 0.05503
S21 -0.06793 -0.03065 -0.10294
S22 -0.01249 -0.02619 0.07029
S23 -0.06531 -0.03098 -0.00649
S24 0.11347 -0.04356 -0.12674
S25 0.05878 -0.00041 -0.01223
S26 -0.05171 -0.00586 -0.04339
S27 0.03139 0.01643 0.09651
S28 0.10629 0.03995 -0.03336
S29 0.07915 -0.00459 0.05421
S30 -0.07172 -0.02566 -0.02796
S31 -0.06763 -0.09887 0.11454
S32 0.09767 0.08351 -0.03712
S33 -0.05604 -0.02951 -0.10228
S34 -0.09543 -0.04695 -0.01741
S35 -0.08605 -0.01495 0.04852
S36 0.08844 0.04169 -0.09681
K1 0.00522 -0.00505 -0.00824
K2 -0.01249 0.00205 0.00344
K3 0.01001 0.00791 0.00201
K4 0.00808 0.00519 0.03424
As1 0.11472 -0.00953 0.00017
As2 0.15528 -0.00474 -0.01855
As3 -0.12584 0.01909 -0.04128
As4 -0.12672 -0.02644 -0.03980
As5 0.11479 0.01998 0.00322
As6 0.13673 0.05646 -0.12515
As7 -0.12254 0.03357 -0.01754
As8 -0.13082 -0.00864 -0.00372
As9 0.08937 0.01015 0.00540
As10 0.15624 -0.00970 0.00153
As11 -0.19308 0.04155 -0.00873
As12 -0.05935 -0.00148 0.03167
Rb1 -0.00868 0.00413 0.01109
Rb2 0.00936 0.00017 -0.01047
Rb3 -0.01287 0.00701 -0.00524
Rb4 0.00678 -0.00677 -0.01431
Ag1 0.05538 -0.02105 -0.02108
Ag2 0.01659 0.01019 0.01151
Hg1 -0.03613 0.05669 -0.03614
Hg2 0.01300 0.02697 0.00776

strain xz -2%
stress 0.0357 -0.0130 -0.0310 -0.0564 -0.4861 -0.0337
ε∞ 4.953424 5.279206 4.847892 0.059752 0.044333 -0.107281
S1 0.02785 -0.04592 -0.13540
S2 0.05166 0.02505 -0.00487
S3 -0.06306 -0.03131 -0.10497
S4 -0.02799 0.00122 0.03670
S5 -0.00817 0.02579 0.01874
S6 0.00505 0.01191 0.00665
S7 0.09916 -0.00294 -0.10416
S8 -0.09544 0.00577 -0.00552
S9 0.06640 -0.00231 0.09351
S10 0.09492 0.00087 0.04947
S11 0.08755 0.03260 -0.02760
S12 -0.08193 -0.00206 0.07958
S13 -0.04015 0.00826 -0.05553
S14 0.06368 0.01878 0.02515
S15 -0.08085 -0.02505 -0.12215
S16 -0.07087 -0.02426 0.02742
S17 -0.06056 0.01787 0.02754
S18 0.08164 0.03885 -0.12103
S19 0.09094 -0.01380 -0.06903
S20 -0.08367 -0.00082 -0.05500
S21 0.06666 0.02801 0.10339
S22 0.01073 0.03062 -0.07038
S23 0.06497 0.02866 0.00189
S24 -0.10115 0.03535 0.12632
S25 -0.05934 -0.00077 0.01073
S26 0.05333 0.00731 0.04354
S27 -0.03261 -0.01620 -0.09453
S28 -0.10466 -0.03875 0.03480
S29 -0.07849 0.00814 -0.05716
S30 0.06981 0.02469 0.02697
S31 0.07127 0.08946 -0.10747
S32 -0.10242 -0.08116 0.03039
S33 0.05295 0.03261 0.10129
S34 0.09947 0.05042 0.01904
S35 0.08469 0.01409 -0.05217
S36 -0.09098 -0.04197 0.09630
K1 -0.00509 0.00543 0.00883
K2 0.01328 -0.00310 -0.00293
K3 -0.00770 -0.00778 -0.00091
K4 -0.01082 -0.00250 -0.03360
As1 -0.11231 0.00973 0.00328
As2 -0.15548 -0.00423 0.01564
As3 0.12621 -0.01685 0.04106
As4 0.12712 0.02280 0.04416
As5 -0.11436 -0.01495 -0.00317
As6 -0.13335 -0.05532 0.10851
As7 0.12028 -0.03020 0.01634
As8 0.12888 0.01090 0.00091
As9 -0.09032 -0.00855 -0.00353
As10 -0.15428 0.00657 -0.00362
As11 0.18536 -0.03698 0.01383
As12 0.05778 -0.00160 -0.03048
Rb1 0.00859 -0.00400 -0.01008
Rb2 -0.01138 0.00036 0.01008
Rb3 0.01372 -0.00624 0.00674
Rb4 -0.00729 0.00513 0.01573
Ag1 -0.04586 0.01870 0.01386
Ag2 -0.02193 -0.01101 -0.01150
Hg1 0.03952 -0.05983 0.04229
Hg2 -0.01098 -0.02552 -0.01381

strain xy +2%
stress -0.0100 -0.1232 0.0591 -0.0027 0.0341 0.5713
ε∞ 4.945342 5.271639 4.845034 0.055849 0.070510 -0.086532
S1 -0.03481 0.02769 0.04591
S2 -0.02025 0.00790 -0.01287
S3 -0.11486 0.11916 0.02853
S4 -0.07547 -0.08760 0.01187
S5 -0.03489 -0.02632 -0.01781
S6 0.06292 -0.00653 -0.02213
S7 -0.10098 0.11087 0.00262
S8 0.09158 0.05389 0.00880
S9 0.09724 -0.10021 -0.01466
S10 -0.08851 -0.06393 -0.00694
S11 0.08233 0.04981 -0.02829
S12 0.11310 -0.13141 -0.01293
S13 0.03727 0.04563 0.00261
S14 -0.00795 -0.01456 -0.01917
S15 -0.11237 0.13335 0.03260
S16 -0.09438 -0.05357 0.02900
S17 0.01983 -0.08560 -0.00149
S18 0.03885 0.02504 -0.04233
S19 -0.11212 0.10019 0.01197
S20 0.09035 0.07033 0.00357
S21 0.08361 -0.09896 -0.02350
S22 -0.10444 -0.02598 -0.00865
S23 0.07653 0.06761 -0.03271
S24 0.08445 -0.02669 -0.03661
S25 -0.00323 0.00632 0.00253
S26 -0.00424 -0.00792 -0.00408
S27 -0.08305 0.12355 0.01208
S28 -0.08963 -0.05514 0.02827
S29 -0.01891 0.13249 -0.01116
S30 0.01197 0.00677 0.00611
S31 -0.06680 0.14366 -0.07404
S32 0.07008 0.02698 0.06751
S33 0.09019 -0.13143 -0.02676
S34 -0.07636 -0.05432 -0.03833
S35 0.08584 0.06045 -0.01104
S36 0.09027 -0.12711 0.01517
K1 0.00882 -0.00896 -0.00458
K2 0.00820 -0.02134 -0.00199
K3 -0.00976 -0.03459 0.00638
K4 -0.01049 -0.00337 0.00338
As1 -0.17898 0.02419 -0.01447
As2 0.15324 -0.00985 -0.01130
As3 -0.15443 0.02607 0.03825
As4 0.18857 -0.02616 -0.02310
As5 -0.16111 0.01667 0.00297
As6 0.16788 -0.04483 0.03331
As7 -0.19255 0.02755 0.03087
As8 0.19215 -0.05681 -0.00088
As9 -0.19813 0.04036 -0.00922
As10 0.15623 -0.02664 -0.01138
As11 -0.09535 -0.03434 0.05209
As12 0.19465 -0.03167 0.01230
Rb1 -0.00169 -0.00087 0.00830
Rb2 0.00188 -0.01996 0.00225
Rb3 -0.00123 0.01945 0.00920
Rb4 0.00287 -0.00187 -0.00680
Ag1 -0.01470 -0.00488 -0.01025
Ag2 -0.02774 -0.05326 0.00278
Hg1 -0.00914 -0.02130 0.01238
Hg2 -0.00234 0.03199 0.01585

strain xy -2%
stress -0.0471 0.0755 -0.0685 0.0005 -0.0319 -0.5660
ε∞ 4.956943 5.288854 4.847046 0.059903 0.066507 -0.132747
S1 0.03510 -0.02568 -0.04366
S2 0.02202 -0.00745 0.01667
S3 0.10048 -0.10115 -0.03011
S4 0.09365 0.09531 -0.01170
S5 0.03917 0.02728 0.01881
S6 -0.06524 0.00985 0.02133
S7 0.08932 -0.09947 -0.00008
S8 -0.10680 -0.06379 -0.00640
S9 -0.08698 0.08607 0.01371
S10 0.10417 0.07920 0.00756
S11 -0.09769 -0.06314 0.02818
S12 -0.09947 0.11626 0.01045
S13 -0.03742 -0.04708 -0.00580
S14 0.00802 0.01253 0.01862
S15 0.09850 -0.12073 -0.03306
S16 0.10836 0.06594 -0.02860
S17 -0.01877 0.08202 0.00006
S18 -0.04076 -0.02641 0.04788
S19 0.09771 -0.08559 -0.00851
S20 -0.10244 -0.07890 -0.00616
S21 -0.07152 0.08371 0.02473
S22 0.11515 0.03136 0.01147
S23 -0.09035 -0.07666 0.03248
S24 -0.07647 0.01526 0.03431
S25 0.00360 -0.00632 -0.00212
S26 0.00420 0.00792 0.00416
S27 0.06761 -0.10978 -0.01195
S28 0.10360 0.06242 -0.02932
S29 0.01456 -0.13236 0.00634
S30 -0.01545 -0.00935 -0.00534
S31 0.06072 -0.13678 0.07039
S32 -0.08212 -0.03559 -0.07287
S33 -0.07872 0.11893 0.02635
S34 0.09090 0.06380 0.04319
S35 -0.10051 -0.06757 0.00941
S36 -0.07926 0.11352 -0.02105
K1 -0.00763 0.00694 0.00259
K2 -0.00629 0.01964 0.00308
K3 0.01487 0.03749 -0.00614
K4 0.01115 0.00558 -0.00102
As1 0.18176 -0.00482 0.01282
As2 -0.15528 -0.01249 -0.00020
As3 0.15738 -0.00711 -0.03115
As4 -0.18725 0.00039 0.02760
As5 0.16221 0.00766 -0.00766
As6 -0.17066 0.03011 -0.03787
As7 0.18799 -0.00671 -0.02559
As8 -0.19163 0.03964 0.00406
As9 0.19683 -0.01877 0.00963
As10 -0.15379 0.00834 0.00026
As11 0.09863 0.04334 -0.04451
As12 -0.19569 0.01069 -0.01266
Rb1 0.00084 0.00153 -0.00796
Rb2 -0.00393 0.01897 -0.00126
Rb3 0.00191 -0.01763 -0.00708
Rb4 -0.00407 0.00026 0.00807
Ag1 0.01641 0.00435 0.01055
Ag2 0.02645 0.06049 0.00054
Hg1 0.01066 0.02182 -0.00990
Hg2 0.00230 -0.02732 -0.01563
```

For the strain xx, ε∞ xx has the slope (4.944921 − 4.954611)/0.02 = -0.4845. The slope of the inverse is −ε∞⁻¹ (slope) ε∞⁻¹. Here and for the indices, ε∞ is the unstrained one of the permittivity's run, from a mesh of 4×2×2, whose xx, yy, zz, yz, xz and xy are 4.9413, 5.2711, 4.8403, 0.0580, 0.0686, -0.1093. With the light's pairs xx, yy, zz, yz, xz and xy as rows and the strains as columns, and averaged over the symmetry, p with the atoms held is:

```
 0.020   0.123   0.113   0.007   0.007   0.010
 0.055   0.032   0.140   0.026  -0.001   0.014
 0.121   0.102   0.015   0.011   0.005   0.002
-0.005   0.005   0.005  -0.048   0.002   0.004
 0.003  -0.002  -0.003   0.002  -0.050  -0.004
-0.002   0.008  -0.001   0.007   0.005  -0.044
```

The strain's forces shift the atoms by the inverse of the force constants times those forces, and the Raman tensors turn the shifts into a further change of ε∞, 4π/V times their product. That adds:

```
 0.320   0.199   0.140  -0.010  -0.015  -0.039
 0.168   0.305   0.179  -0.009  -0.012  -0.026
 0.089   0.134   0.214   0.005   0.020   0.022
 0.032   0.027   0.027   0.081   0.001  -0.008
 0.001   0.009   0.016   0.012   0.036   0.015
-0.010  -0.042   0.016   0.018   0.006   0.101
```

So the whole tensor is:

```
 0.339   0.322   0.253  -0.003  -0.008  -0.029
 0.223   0.337   0.319   0.017  -0.013  -0.013
 0.210   0.235   0.229   0.016   0.024   0.024
 0.027   0.032   0.031   0.033   0.004  -0.004
 0.005   0.007   0.014   0.014  -0.014   0.011
-0.012  -0.034   0.015   0.024   0.011   0.057
```

The strain zz was repeated from a mesh of 5×3×3, which returned these values of ε∞ for its two senses:

```
4.920088 5.239592 4.839571 0.056463 0.068756 -0.107932
4.975247 5.317620 4.846527 0.060041 0.068373 -0.111071
```

Its largest entry is p₁₁ = 0.339. The tests of the frequencies move the ions' part by up to 0.0011, and the Raman tensors' error by up to 0.0024. That repeat moves its column by up to 0.0003. In quadrature, and rounded up, that is ±0.003. The cutoff and the size of the strains weren't tested.

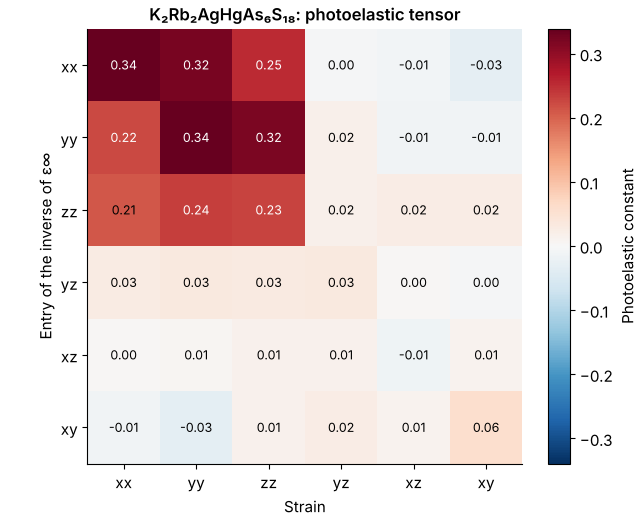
The photoelastic constants of ordering F1-1 (P1), with the atoms free: the change of each entry of the inverse of ε∞ for each strain.

The same stresses and forces give the elastic constants in GPa, with the atoms free:

```
24.7  11.5  10.4  -0.1   1.0   1.8
11.5  23.9  11.6  -2.7  -0.6  -2.6
10.4  11.6  22.9   0.4   1.0   0.7
-0.1  -2.7   0.4   8.9   0.5   0.4
 1.0  -0.6   1.0   0.5   4.9   0.8
 1.8  -2.6   0.7   0.4   0.8   6.9
```

Their inverse gives the strains for a pressure of 1 GPa as -2.1217, -2.0463, -2.3973, -0.5826, 0.7589, -0.0498%. Through p, ε∞ then changes by 0.48668, 0.54284 and 0.34562 along x, y and z, and over 2n that is 0.10947, 0.11822 and 0.07855 in the index for each GPa.

Sound bends light in proportion to n⁶p²/ρv³. The density ρ is 3284 kg/m³, and the speed v of a compression along each axis, taken as √(C/ρ) with that axis's own constant, is 2741, 2700 and 2638 m/s. With the light's polarisation as rows and the sound's direction as columns, the figures in 10⁻¹⁵ s³/kg are:

```
205.26  193.64  128.02
107.60  257.50  246.87
 73.98   97.08   98.31
```

That leaves out the coupling to shear waves along an axis of low symmetry.

The error bars are numerical, and rounded up. They leave out the functional's own error, which is usually the larger, and all effects of temperature.

These are this log's own runs. The modes and the unstrained crystal's tensors are from those of the earlier logs, whose wall times name their builds.

```
Our DFT code, r²SCAN+rVV10, the stress and forces of a strained cell: 60 atoms (P1 at rest), 5×3×2 k-points, 500 eV, 48 s (median of 12 runs) on one NVIDIA H100 GPU
Our DFT code, r²SCAN, ε∞ of a strained cell: 60 atoms (P1 at rest), 4×2×2 k-points, 500 eV, 11.0 min (median of 12 runs) on one NVIDIA H100 GPU; the unmoved cell's ε∞ took 13 s, but in a newer build
Our DFT code, r²SCAN, ε∞ of a strained cell, from a finer mesh: 60 atoms (P1 at rest), 5×3×3 k-points, 500 eV, 18.5 min (median of 2 runs) on one NVIDIA H100 GPU
```
